# The melt: density, structure, diffusion, conductivity and viscosity: La2Cr5O18, polymorph S2

The nominal charges in La2Cr5O18 are La +3, Cr +6 and O -2.

Classical molecular dynamics of the melt in a learned interatomic potential, with diffusion from mean squared displacements and viscosity from the Green–Kubo relation. A melt has no memory of a polymorph, so this holds for the composition. The box holds 300 atoms for 82 ps, so the melt cannot part into two liquids or lose a gas as a real one might, and diffusion in so small a box is somewhat too slow. The nuclei are classical, and the potential has no explicit electrons.

A box of 300 atoms was melted at 1920 K and drawn out into a cube. Copies were run at 1.05, 1.2 and 1.35 times 1360 K, a working value that was set from the runs on polymorph S2 and is not a melting point. Each settled for 12 ps and was measured for 20 ps at zero pressure, and then ran for 50 ps at its mean volume with a weak thermostat. The time step was 2 fs.

A run is left out if it swelled to over 2.5 times the volume of the crystal at rest, as when something boils off, or if its volume drifted steadily by over 6% from the first three tenths of the measured stretch to the last three. So is any run hotter than one that swelled.

| T (K) | Volume over the crystal's | Drift (%) | Kept |
| --- | --- | --- | --- |
| 1430 | 1.19 ± 0.01 | 2.2 | yes |
| 1630 | 1.20 ± 0.02 | 3.1 | yes |
| 1840 | 1.27 ± 0.03 | 0.1 | yes |

At 1630 K the volume still changed by over 3%, so the values there are rough.

## Density and heat capacity

The enthalpy is measured from the crystal at rest, whose volume is 15.27 Å³ per atom. Errors are from five blocks, and are doubled, since a melt's blocks are correlated. The density is 1.66054 × 33.031/V, where 33.031 is the mean atomic mass.

| T set (K) | T found (K) | Enthalpy (meV/atom) | V (Å³/atom) | Density (g/cm³) |
| --- | --- | --- | --- | --- |
| 1430 | 1433 | 459.0 ± 13.6 | 18.17 ± 0.21 | 3.018 ± 0.034 |
| 1630 | 1621 | 512.7 ± 4.4 | 18.31 ± 0.25 | 2.996 ± 0.041 |
| 1840 | 1823 | 581.3 ± 9.5 | 19.42 ± 0.40 | 2.825 ± 0.058 |

A melt that is still settling, or boiling, shows a drift. These are successive tenths of each measured stretch, as the enthalpy and V.

| Tenth | 1430 K | 1630 K | 1840 K |
| --- | --- | --- | --- |
| 1 | 459.9, 18.34 | 513.3, 18.09 | 577.1, 19.34 |
| 2 | 455.2, 18.15 | 498.8, 18.07 | 578.4, 18.95 |
| 3 | 454.5, 17.80 | 508.9, 17.99 | 589.5, 19.06 |
| 4 | 449.7, 18.01 | 525.1, 18.14 | 580.3, 19.14 |
| 5 | 445.9, 18.07 | 508.1, 17.89 | 586.8, 19.91 |
| 6 | 431.0, 17.86 | 513.9, 18.46 | 586.4, 20.16 |
| 7 | 468.4, 18.00 | 523.7, 18.64 | 604.3, 20.20 |
| 8 | 486.0, 18.90 | 512.5, 18.49 | 581.0, 19.31 |
| 9 | 474.9, 18.65 | 516.1, 18.83 | 570.8, 18.97 |
| 10 | 464.9, 17.95 | 506.3, 18.48 | 558.9, 19.13 |

A straight line's slope is Σ (T − T̄) y / Σ (T − T̄)², with the temperatures found, and its error is from the points' errors or their scatter, whichever is larger. With y = ln V the expansion is 13.03/76083 = 171 ± 73 × 10⁻⁶/K, and with y the enthalpy the heat capacity is 23885/76083 = 0.3139 meV/K per atom, or 3.64 ± 0.49 k.

## Structure

g(r) is the density of one element's atoms at a distance r from another's, over their mean density. It was gathered in steps of 0.05 Å, and is printed in steps of 0.1 Å from the first that isn't empty.

At 1430 K:

| r (Å) | O–O | O–Cr | O–La | Cr–Cr | Cr–La | La–La |
| --- | --- | --- | --- | --- | --- | --- |
| 1.45 | 0 | 0.28 | 0 | 0 | 0 | 0 |
| 1.55 | 0 | 6.83 | 0 | 0 | 0 | 0 |
| 1.65 | 0 | 12.90 | 0 | 0 | 0 | 0 |
| 1.75 | 0 | 6.10 | 0 | 0 | 0 | 0 |
| 1.85 | 0 | 1.98 | 0 | 0 | 0 | 0 |
| 1.95 | 0 | 0.56 | 0.02 | 0 | 0 | 0 |
| 2.05 | 0.01 | 0.14 | 0.21 | 0 | 0 | 0 |
| 2.15 | 0.02 | 0.03 | 0.99 | 0 | 0 | 0 |
| 2.25 | 0.09 | 0.01 | 2.60 | 0 | 0 | 0 |
| 2.35 | 0.35 | 0.01 | 3.70 | 0 | 0 | 0 |
| 2.45 | 0.97 | 0.02 | 3.84 | 0 | 0 | 0 |
| 2.55 | 1.98 | 0.03 | 3.23 | 0 | 0 | 0 |
| 2.65 | 2.72 | 0.04 | 2.42 | 0.02 | 0 | 0 |
| 2.75 | 2.78 | 0.08 | 1.67 | 0.08 | 0 | 0 |
| 2.85 | 2.17 | 0.12 | 1.18 | 0.20 | 0.02 | 0 |
| 2.95 | 1.56 | 0.21 | 0.87 | 0.42 | 0.15 | 0 |
| 3.05 | 1.17 | 0.30 | 0.66 | 0.73 | 0.64 | 0 |
| 3.15 | 1.00 | 0.42 | 0.52 | 1.03 | 1.35 | 0 |
| 3.25 | 0.90 | 0.58 | 0.45 | 1.08 | 1.75 | 0 |
| 3.35 | 0.86 | 0.69 | 0.41 | 0.97 | 1.76 | 0.01 |
| 3.45 | 0.80 | 0.82 | 0.40 | 0.67 | 1.75 | 0 |
| 3.55 | 0.79 | 0.93 | 0.42 | 0.40 | 2.09 | 0.03 |
| 3.65 | 0.76 | 1.03 | 0.50 | 0.25 | 2.57 | 0.15 |
| 3.75 | 0.75 | 1.08 | 0.54 | 0.28 | 3.15 | 0.14 |
| 3.85 | 0.73 | 1.16 | 0.57 | 0.44 | 3.86 | 0.35 |
| 3.95 | 0.74 | 1.23 | 0.68 | 0.62 | 3.72 | 0.50 |
| 4.05 | 0.75 | 1.28 | 0.75 | 0.75 | 3.05 | 0.57 |
| 4.15 | 0.77 | 1.33 | 0.95 | 0.93 | 2.07 | 0.57 |
| 4.25 | 0.80 | 1.35 | 1.12 | 1.03 | 1.49 | 0.66 |
| 4.35 | 0.83 | 1.33 | 1.25 | 1.16 | 0.97 | 0.81 |
| 4.45 | 0.88 | 1.28 | 1.37 | 1.32 | 0.73 | 0.73 |
| 4.55 | 0.93 | 1.16 | 1.45 | 1.32 | 0.58 | 0.72 |
| 4.65 | 1.01 | 1.07 | 1.53 | 1.37 | 0.53 | 0.75 |
| 4.75 | 1.04 | 0.99 | 1.59 | 1.42 | 0.51 | 0.80 |
| 4.85 | 1.09 | 0.93 | 1.56 | 1.42 | 0.47 | 0.68 |
| 4.95 | 1.13 | 0.89 | 1.50 | 1.35 | 0.43 | 0.76 |
| 5.05 | 1.15 | 0.89 | 1.39 | 1.37 | 0.55 | 0.71 |
| 5.15 | 1.17 | 0.88 | 1.26 | 1.35 | 0.54 | 0.68 |
| 5.25 | 1.16 | 0.88 | 1.08 | 1.26 | 0.55 | 0.83 |
| 5.35 | 1.15 | 0.91 | 0.93 | 1.22 | 0.61 | 0.73 |
| 5.45 | 1.14 | 0.94 | 0.82 | 1.17 | 0.67 | 0.84 |
| 5.55 | 1.10 | 0.99 | 0.76 | 1.16 | 0.75 | 1.03 |
| 5.65 | 1.07 | 1.04 | 0.71 | 1.10 | 0.74 | 0.92 |
| 5.75 | 1.02 | 1.04 | 0.69 | 1.10 | 0.79 | 1.09 |
| 5.85 | 0.99 | 1.08 | 0.71 | 1.01 | 0.76 | 1.29 |
| 5.95 | 0.99 | 1.09 | 0.71 | 0.97 | 0.84 | 1.36 |

At 1630 K:

| r (Å) | O–O | O–Cr | O–La | Cr–Cr | Cr–La | La–La |
| --- | --- | --- | --- | --- | --- | --- |
| 1.45 | 0 | 0.37 | 0 | 0 | 0 | 0 |
| 1.55 | 0 | 6.98 | 0 | 0 | 0 | 0 |
| 1.65 | 0 | 12.36 | 0 | 0 | 0 | 0 |
| 1.75 | 0 | 6.21 | 0 | 0 | 0 | 0 |
| 1.85 | 0 | 2.12 | 0 | 0 | 0 | 0 |
| 1.95 | 0 | 0.65 | 0.04 | 0 | 0 | 0 |
| 2.05 | 0.01 | 0.17 | 0.33 | 0 | 0 | 0 |
| 2.15 | 0.04 | 0.06 | 1.30 | 0 | 0 | 0 |
| 2.25 | 0.15 | 0.03 | 2.54 | 0 | 0 | 0 |
| 2.35 | 0.41 | 0.01 | 3.45 | 0 | 0 | 0 |
| 2.45 | 1.10 | 0.02 | 3.55 | 0 | 0 | 0 |
| 2.55 | 2.01 | 0.04 | 2.97 | 0.01 | 0 | 0 |
| 2.65 | 2.63 | 0.06 | 2.27 | 0.03 | 0 | 0 |
| 2.75 | 2.66 | 0.10 | 1.66 | 0.09 | 0 | 0 |
| 2.85 | 2.15 | 0.16 | 1.22 | 0.26 | 0.02 | 0 |
| 2.95 | 1.59 | 0.25 | 0.92 | 0.51 | 0.28 | 0 |
| 3.05 | 1.19 | 0.31 | 0.73 | 0.79 | 0.78 | 0 |
| 3.15 | 1.00 | 0.48 | 0.58 | 0.95 | 1.41 | 0 |
| 3.25 | 0.88 | 0.60 | 0.53 | 1.03 | 1.68 | 0 |
| 3.35 | 0.83 | 0.72 | 0.47 | 0.86 | 1.91 | 0.01 |
| 3.45 | 0.79 | 0.84 | 0.49 | 0.71 | 1.96 | 0.02 |
| 3.55 | 0.77 | 0.91 | 0.48 | 0.42 | 2.34 | 0.07 |
| 3.65 | 0.77 | 1.02 | 0.55 | 0.32 | 2.71 | 0.12 |
| 3.75 | 0.74 | 1.06 | 0.60 | 0.36 | 3.19 | 0.19 |
| 3.85 | 0.76 | 1.14 | 0.63 | 0.47 | 3.42 | 0.38 |
| 3.95 | 0.76 | 1.21 | 0.71 | 0.61 | 3.22 | 0.50 |
| 4.05 | 0.76 | 1.24 | 0.89 | 0.82 | 2.85 | 0.67 |
| 4.15 | 0.77 | 1.30 | 0.94 | 0.88 | 1.90 | 0.75 |
| 4.25 | 0.80 | 1.30 | 1.11 | 1.07 | 1.46 | 0.81 |
| 4.35 | 0.86 | 1.28 | 1.24 | 1.19 | 1.00 | 0.89 |
| 4.45 | 0.89 | 1.23 | 1.34 | 1.25 | 0.81 | 0.92 |
| 4.55 | 0.95 | 1.15 | 1.40 | 1.29 | 0.65 | 0.79 |
| 4.65 | 1.00 | 1.06 | 1.46 | 1.35 | 0.57 | 0.80 |
| 4.75 | 1.06 | 0.98 | 1.47 | 1.39 | 0.55 | 0.71 |
| 4.85 | 1.08 | 0.92 | 1.53 | 1.37 | 0.51 | 0.72 |
| 4.95 | 1.12 | 0.93 | 1.43 | 1.34 | 0.51 | 0.78 |
| 5.05 | 1.15 | 0.89 | 1.35 | 1.30 | 0.56 | 0.73 |
| 5.15 | 1.14 | 0.88 | 1.22 | 1.23 | 0.58 | 0.77 |
| 5.25 | 1.16 | 0.92 | 1.08 | 1.22 | 0.62 | 0.81 |
| 5.35 | 1.13 | 0.94 | 0.92 | 1.23 | 0.60 | 0.90 |
| 5.45 | 1.11 | 0.96 | 0.83 | 1.17 | 0.67 | 0.88 |
| 5.55 | 1.08 | 0.99 | 0.76 | 1.13 | 0.69 | 0.82 |
| 5.65 | 1.06 | 1.01 | 0.75 | 1.10 | 0.70 | 0.89 |
| 5.75 | 1.03 | 1.05 | 0.71 | 1.06 | 0.73 | 1.01 |
| 5.85 | 0.98 | 1.08 | 0.73 | 1.01 | 0.79 | 1.10 |
| 5.95 | 0.98 | 1.09 | 0.72 | 1.01 | 0.82 | 1.27 |

At 1840 K:

| r (Å) | O–O | O–Cr | O–La | Cr–Cr | Cr–La | La–La |
| --- | --- | --- | --- | --- | --- | --- |
| 1.45 | 0 | 0.52 | 0 | 0 | 0 | 0 |
| 1.55 | 0 | 7.40 | 0 | 0 | 0 | 0 |
| 1.65 | 0 | 12.52 | 0 | 0 | 0 | 0 |
| 1.75 | 0 | 6.62 | 0 | 0 | 0 | 0 |
| 1.85 | 0 | 2.37 | 0 | 0 | 0 | 0 |
| 1.95 | 0 | 0.80 | 0.06 | 0 | 0 | 0 |
| 2.05 | 0.02 | 0.25 | 0.46 | 0 | 0 | 0 |
| 2.15 | 0.06 | 0.09 | 1.49 | 0 | 0 | 0 |
| 2.25 | 0.18 | 0.03 | 2.70 | 0 | 0 | 0 |
| 2.35 | 0.53 | 0.02 | 3.49 | 0 | 0 | 0 |
| 2.45 | 1.15 | 0.03 | 3.37 | 0.01 | 0 | 0 |
| 2.55 | 2.05 | 0.05 | 2.94 | 0.01 | 0 | 0 |
| 2.65 | 2.63 | 0.07 | 2.27 | 0.04 | 0 | 0 |
| 2.75 | 2.58 | 0.11 | 1.58 | 0.08 | 0.02 | 0 |
| 2.85 | 2.11 | 0.14 | 1.24 | 0.28 | 0.08 | 0 |
| 2.95 | 1.62 | 0.23 | 0.95 | 0.51 | 0.29 | 0 |
| 3.05 | 1.21 | 0.34 | 0.80 | 0.77 | 0.85 | 0 |
| 3.15 | 0.98 | 0.43 | 0.63 | 0.99 | 1.55 | 0 |
| 3.25 | 0.91 | 0.56 | 0.60 | 1.11 | 2.07 | 0 |
| 3.35 | 0.81 | 0.68 | 0.52 | 0.95 | 2.17 | 0.01 |
| 3.45 | 0.79 | 0.77 | 0.53 | 0.79 | 2.29 | 0.01 |
| 3.55 | 0.78 | 0.88 | 0.55 | 0.47 | 2.44 | 0.05 |
| 3.65 | 0.74 | 0.95 | 0.53 | 0.35 | 2.69 | 0.21 |
| 3.75 | 0.77 | 1.03 | 0.62 | 0.32 | 3.14 | 0.28 |
| 3.85 | 0.76 | 1.11 | 0.69 | 0.42 | 3.33 | 0.49 |
| 3.95 | 0.74 | 1.15 | 0.81 | 0.56 | 2.95 | 0.58 |
| 4.05 | 0.76 | 1.21 | 0.90 | 0.69 | 2.42 | 0.72 |
| 4.15 | 0.77 | 1.25 | 1.01 | 0.80 | 1.86 | 0.78 |
| 4.25 | 0.81 | 1.27 | 1.10 | 0.95 | 1.33 | 0.82 |
| 4.35 | 0.85 | 1.26 | 1.25 | 1.08 | 0.99 | 0.89 |
| 4.45 | 0.88 | 1.21 | 1.29 | 1.14 | 0.83 | 0.86 |
| 4.55 | 0.95 | 1.15 | 1.40 | 1.22 | 0.62 | 0.94 |
| 4.65 | 1.00 | 1.07 | 1.44 | 1.27 | 0.61 | 0.93 |
| 4.75 | 1.04 | 1.02 | 1.46 | 1.29 | 0.53 | 0.85 |
| 4.85 | 1.08 | 0.96 | 1.47 | 1.32 | 0.54 | 0.93 |
| 4.95 | 1.10 | 0.93 | 1.43 | 1.29 | 0.52 | 0.85 |
| 5.05 | 1.13 | 0.92 | 1.28 | 1.28 | 0.53 | 0.94 |
| 5.15 | 1.14 | 0.92 | 1.13 | 1.26 | 0.56 | 0.99 |
| 5.25 | 1.14 | 0.91 | 1.06 | 1.29 | 0.58 | 0.94 |
| 5.35 | 1.13 | 0.94 | 0.90 | 1.27 | 0.63 | 0.96 |
| 5.45 | 1.10 | 0.96 | 0.86 | 1.21 | 0.64 | 0.91 |
| 5.55 | 1.09 | 0.98 | 0.80 | 1.18 | 0.67 | 0.96 |
| 5.65 | 1.06 | 1.03 | 0.76 | 1.15 | 0.66 | 1.04 |
| 5.75 | 1.04 | 1.05 | 0.76 | 1.10 | 0.75 | 1.16 |
| 5.85 | 1.02 | 1.08 | 0.73 | 1.08 | 0.73 | 1.02 |
| 5.95 | 0.98 | 1.07 | 0.74 | 1.06 | 0.80 | 1.28 |

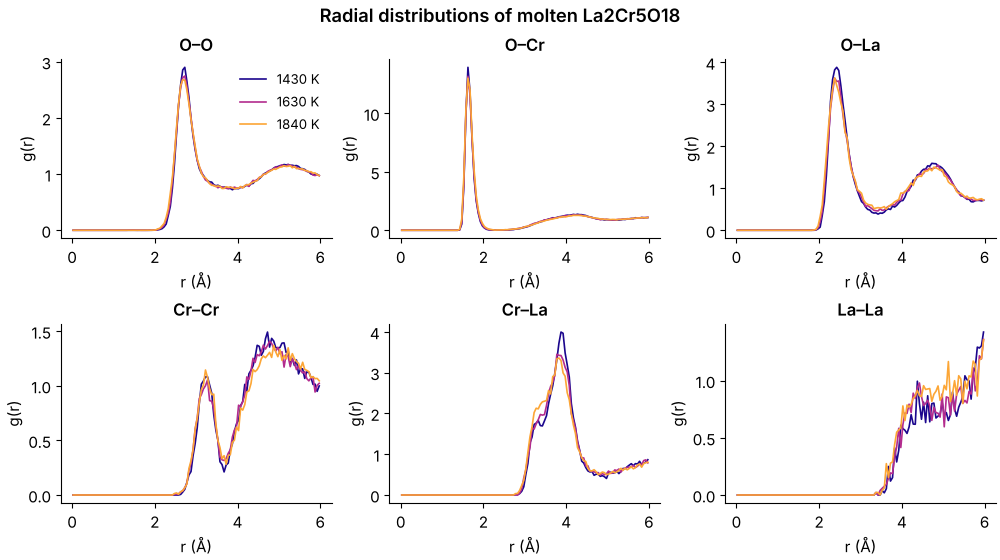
The radial distribution of each pair of elements in molten La2Cr5O18, at 1430, 1630 and 1840 K.

The number of neighbours is the integral of 4πr²ρ g(r) out to the minimum after the first peak, on the finer steps. A peak under 0.8 doesn't count, and a pair is left out unless g(r), smoothed, then falls to under 1 and under 0.6 of the peak within the range gathered.

| T (K) | Pair | Peak (Å) | Height | Minimum (Å) | Of the second round the first | Of the first round the second |
| --- | --- | --- | --- | --- | --- | --- |
| 1430 | O–O | 2.73 | 2.9 | 3.90 | 9.14 | 9.14 |
| 1630 | O–O | 2.73 | 2.7 | 3.80 | 8.51 | 8.51 |
| 1840 | O–O | 2.68 | 2.7 | 3.95 | 8.87 | 8.87 |
| 1430 | O–Cr | 1.62 | 13.9 | 2.35 | 1.11 | 4.00 |
| 1630 | O–Cr | 1.62 | 13.2 | 2.40 | 1.11 | 4.01 |
| 1840 | O–Cr | 1.62 | 13.0 | 2.35 | 1.11 | 4.01 |
| 1430 | O–La | 2.43 | 3.9 | 3.45 | 0.85 | 7.62 |
| 1630 | O–La | 2.38 | 3.6 | 3.45 | 0.84 | 7.54 |
| 1840 | O–La | 2.38 | 3.6 | 3.45 | 0.81 | 7.30 |
| 1430 | Cr–Cr | 3.23 | 1.1 | 3.70 | 0.85 | 0.85 |
| 1630 | Cr–Cr | 3.28 | 1.1 | 3.70 | 0.86 | 0.86 |
| 1840 | Cr–Cr | 3.23 | 1.1 | 3.75 | 0.89 | 0.89 |
| 1430 | Cr–La | 3.88 | 4.0 | 4.95 | 2.75 | 6.87 |
| 1630 | Cr–La | 3.78 | 3.4 | 4.90 | 2.69 | 6.71 |
| 1840 | Cr–La | 3.83 | 3.4 | 5.00 | 2.59 | 6.48 |

## Diffusion

The mean squared displacement of O, in Å²:

| Time (ps) | 1430 K | 1630 K | 1840 K |
| --- | --- | --- | --- |
| 0.1 | 0.53 | 0.63 | 0.72 |
| 0.2 | 1.07 | 1.29 | 1.56 |
| 0.3 | 1.44 | 1.79 | 2.24 |
| 0.4 | 1.75 | 2.22 | 2.85 |
| 0.7 | 2.46 | 3.22 | 4.35 |
| 1.2 | 3.31 | 4.50 | 6.27 |
| 1.9 | 4.30 | 6.02 | 8.41 |
| 3.1 | 5.84 | 8.14 | 11.59 |
| 5.0 | 7.96 | 11.07 | 15.76 |
| 7.5 | 10.60 | 14.50 | 20.79 |
| 10.0 | 12.95 | 17.21 | 25.33 |
| 12.5 | 15.02 | 20.17 | 29.98 |
| 15.0 | 17.74 | 22.94 | 35.31 |
| 17.5 | 19.59 | 26.37 | 39.73 |
| 20.0 | 21.70 | 28.22 | 44.99 |

The mean squared displacement of Cr, in Å²:

| Time (ps) | 1430 K | 1630 K | 1840 K |
| --- | --- | --- | --- |
| 0.1 | 0.21 | 0.25 | 0.29 |
| 0.2 | 0.49 | 0.59 | 0.71 |
| 0.3 | 0.71 | 0.89 | 1.12 |
| 0.4 | 0.90 | 1.15 | 1.49 |
| 0.7 | 1.29 | 1.73 | 2.42 |
| 1.2 | 1.71 | 2.45 | 3.62 |
| 1.9 | 2.24 | 3.34 | 5.07 |
| 3.1 | 3.15 | 4.70 | 7.49 |
| 5.0 | 4.56 | 6.85 | 10.99 |
| 7.5 | 6.57 | 9.67 | 15.51 |
| 10.0 | 8.45 | 12.06 | 19.86 |
| 12.5 | 10.20 | 14.75 | 24.40 |
| 15.0 | 12.60 | 17.21 | 29.62 |
| 17.5 | 14.33 | 20.56 | 34.14 |
| 20.0 | 16.28 | 22.08 | 39.22 |

The mean squared displacement of La, in Å²:

| Time (ps) | 1430 K | 1630 K | 1840 K |
| --- | --- | --- | --- |
| 0.1 | 0.17 | 0.21 | 0.24 |
| 0.2 | 0.42 | 0.53 | 0.62 |
| 0.3 | 0.64 | 0.82 | 0.99 |
| 0.4 | 0.82 | 1.08 | 1.34 |
| 0.7 | 1.20 | 1.65 | 2.21 |
| 1.2 | 1.62 | 2.40 | 3.33 |
| 1.9 | 2.15 | 3.36 | 4.71 |
| 3.1 | 2.97 | 4.88 | 6.95 |
| 5.0 | 4.20 | 7.29 | 10.39 |
| 7.5 | 5.91 | 10.31 | 14.42 |
| 10.0 | 7.68 | 13.44 | 18.49 |
| 12.5 | 9.21 | 16.67 | 22.38 |
| 15.0 | 11.22 | 20.05 | 26.00 |
| 17.5 | 12.61 | 22.94 | 29.75 |
| 20.0 | 14.66 | 25.50 | 33.38 |

D is a sixth of the slope between a tenth and four tenths of the run, with an error from resampling the atoms. The table has it in 10⁻⁵ cm²/s, which is a tenth of an Å²/ps.

| Element | 1430 K | 1630 K | 1840 K |
| --- | --- | --- | --- |
| O | 1.52 ± 0.06 | 1.93 ± 0.08 | 3.23 ± 0.16 |
| Cr | 1.31 ± 0.09 | 1.73 ± 0.13 | 3.14 ± 0.26 |
| La | 1.15 ± 0.19 | 2.06 ± 0.22 | 2.55 ± 0.30 |

## Ionic conductivity

If the ions moved independently with their nominal charges, σ would be Σ N q² D / (V kT), which is 16.02 S/cm when q is in e, D in Å²/ps, V in Å³ and kT in eV. At 1430 K that is 16.02 × (216 × 2² × 0.1523 + 60 × 6² × 0.1305 + 24 × 3² × 0.1151)/(5452 × 0.1232) = 10.45 S/cm. Ions that are bound in a complex move together and carry less. So the second value uses the growth of the squared total dipole, Σ q r, between 1 and 3 ps, in the place of 6 t Σ N q² D. Its error is from five blocks.

| T (K) | Independent (S/cm) | Dipole's growth over 6 t V (e²/Å ps) | Together (S/cm) |
| --- | --- | --- | --- |
| 1430 | 10.45 ± 0.48 | 6.79e-3 ± 1.37e-3 | 0.88 ± 0.18 |
| 1630 | 12.14 ± 0.61 | 8.67e-3 ± 1.28e-3 | 0.99 ± 0.15 |
| 1840 | 17.54 ± 1.01 | 7.95e-3 ± 1.79e-3 | 0.80 ± 0.18 |

## Viscosity

The viscosity is V/kT times the integral of a shear stress's correlation with itself. Five independent shear stresses were followed, each in two halves of the run, and the error is the standard error of those ten. The table has the integral in mPa s against its upper limit.

| Limit (ps) | 1430 K | 1630 K | 1840 K |
| --- | --- | --- | --- |
| 0.2 | 1.58 ± 0.17 | 1.26 ± 0.07 | 1.02 ± 0.06 |
| 0.4 | 2.19 ± 0.30 | 1.55 ± 0.10 | 1.29 ± 0.11 |
| 0.6 | 2.78 ± 0.45 | 1.70 ± 0.13 | 1.45 ± 0.16 |
| 0.8 | 3.28 ± 0.61 | 1.87 ± 0.18 | 1.70 ± 0.19 |
| 1.0 | 3.70 ± 0.75 | 1.98 ± 0.23 | 1.87 ± 0.18 |
| 1.2 | 4.16 ± 0.87 | 2.01 ± 0.26 | 1.95 ± 0.22 |
| 1.4 | 4.55 ± 0.97 | 2.16 ± 0.29 | 2.06 ± 0.24 |
| 1.6 | 5.00 ± 1.05 | 2.29 ± 0.31 | 2.13 ± 0.25 |
| 1.8 | 5.41 ± 1.14 | 2.41 ± 0.35 | 2.22 ± 0.26 |
| 2.0 | 5.75 ± 1.24 | 2.49 ± 0.36 | 2.25 ± 0.29 |
| 2.2 | 6.03 ± 1.37 | 2.61 ± 0.40 | 2.32 ± 0.32 |
| 2.4 | 6.33 ± 1.48 | 2.74 ± 0.45 | 2.36 ± 0.34 |
| 2.6 | 6.61 ± 1.58 | 2.80 ± 0.49 | 2.45 ± 0.38 |
| 2.8 | 6.84 ± 1.68 | 2.89 ± 0.56 | 2.50 ± 0.40 |
| 3.0 | 7.11 ± 1.76 | 2.95 ± 0.60 | 2.61 ± 0.44 |
| 3.2 | 7.30 ± 1.85 | 3.00 ± 0.63 | 2.63 ± 0.50 |
| 3.4 | 7.54 ± 1.94 | 3.07 ± 0.65 | 2.64 ± 0.53 |
| 3.6 | 7.76 ± 2.05 | 3.14 ± 0.69 | 2.70 ± 0.57 |
| 3.8 | 7.89 ± 2.15 | 3.26 ± 0.72 | 2.80 ± 0.59 |
| 4.0 | 8.06 ± 2.25 | 3.31 ± 0.78 | 2.84 ± 0.61 |

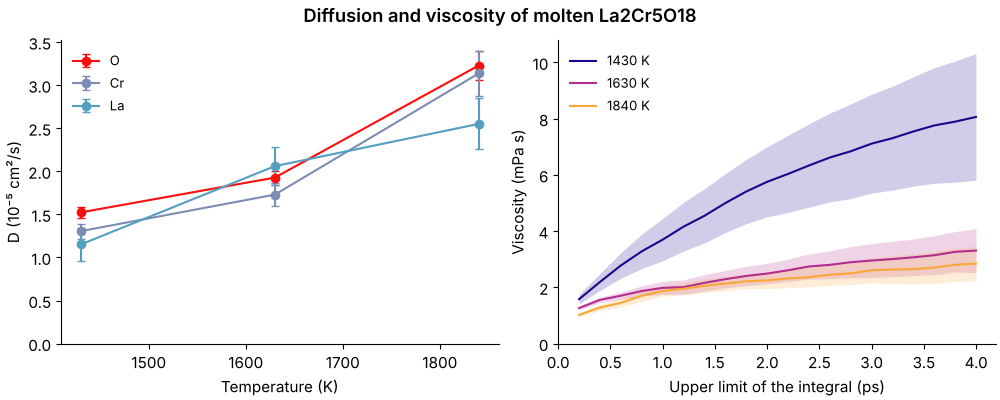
Each element's diffusion coefficient in molten La2Cr5O18 against temperature (left), and the Green–Kubo integral of its shear stress with its standard error (right). Its noise grows with the limit, so a viscosity is read from the first stretch that rises by under 15%, if there is one, and leaves out any later drift.

Noise grows with the limit, so the value taken is the mean over the first stretch, from 0.6, 1, 1.4 or 2 ps to twice that, in which the integral rises by under 15%. Half that stretch's change is added to its error in quadrature. Failing such a stretch the last is used, and gives only a lower limit if the rise is larger than the error. At 1430 K it is over 7.02 ± 2.10 mPa s, from 2 to 4 ps. At 1630 K it is over 2.93 ± 0.71 mPa s, from 2 to 4 ps. At 1840 K it is 2.56 ± 0.54 mPa s, from 2 to 4 ps.

In the runs of the melt the potential warned, for 91% of the configurations, that its answers are less reliable.
